# Photoelasticity: La2Cr5O18, polymorph S2

The nominal charges in La2Cr5O18 are La +3, Cr +6 and O -2.

The modes are from r²SCAN+rVV10, and the response to a field from r²SCAN, in our DFT code.

A strain changes the refractive indices. The photoelastic tensor p is the slope of the inverse of ε∞ against the strain.

The relaxed cell was strained in each of the six ways, in both senses, with the atoms held at their fractional places. The stress in GPa, positive in tension, and the forces in eV/Å are from r²SCAN+rVV10 on a mesh of 6×3×3 k-points. ε∞ is from r²SCAN on a mesh of 4×2×2. Shears are engineering strains, and tensors are listed as xx, yy, zz, yz, xz and xy. Our DFT code returned:

```
strain xx +1%
stress 3.2069 0.7159 0.7667 0.0000 0.3149 0.0000
ε∞ 3.627449 4.090079 3.582250 0.000000 0.081237 0.000000
O1 0.57730 -0.00786 0.05176
O2 -0.59034 -0.02434 -0.05178
O3 -0.04082 -0.04859 -0.01427
O4 -0.00516 0.00139 -0.03468
O5 -0.00516 -0.00139 -0.03468
O6 -0.59034 0.02434 -0.05178
O7 0.00937 -0.00191 0.03057
O8 0.70531 0.00000 0.16564
O9 -0.06901 0.13094 0.10548
O10 0.07086 0.11573 -0.11487
O11 -0.06901 -0.13094 0.10548
O12 0.07086 -0.11573 -0.11487
O13 -0.04082 0.04859 -0.01427
O14 -0.08211 0.00000 0.03163
O15 0.57730 0.00786 0.05176
O16 0.00937 0.00191 0.03057
O17 0.06515 0.00000 -0.02682
O18 -0.11851 0.00000 0.12333
Cr1 -0.47193 0.12824 -0.17362
Cr2 0.48392 -0.15574 0.18991
Cr3 -0.47193 -0.12824 -0.17362
Cr4 0.48392 0.15574 0.18991
Cr5 -0.51401 0.00000 -0.25310
La1 0.00788 -0.01013 -0.00885
La2 0.00788 0.01013 -0.00885

strain xx -1%
stress -3.4502 -0.7640 -0.8432 0.0000 -0.3595 0.0000
ε∞ 3.616008 4.108491 3.613589 0.000000 0.073403 0.000000
O1 -0.62941 0.00976 -0.05887
O2 0.64398 0.02685 0.05897
O3 0.04233 0.05128 0.01689
O4 0.00448 -0.00144 0.04254
O5 0.00448 0.00144 0.04254
O6 0.64398 -0.02685 0.05897
O7 -0.01054 0.00368 -0.04026
O8 -0.76184 0.00000 -0.18244
O9 0.06850 -0.13624 -0.11034
O10 -0.07008 -0.11918 0.11914
O11 0.06850 0.13624 -0.11034
O12 -0.07008 0.11918 0.11914
O13 0.04233 -0.05128 0.01689
O14 0.08384 0.00000 -0.03436
O15 -0.62941 -0.00976 -0.05887
O16 -0.01054 -0.00368 -0.04026
O17 -0.06540 0.00000 0.02829
O18 0.12696 0.00000 -0.13395
Cr1 0.52314 -0.13234 0.18266
Cr2 -0.53718 0.16377 -0.19577
Cr3 0.52314 0.13234 0.18266
Cr4 -0.53718 -0.16377 -0.19577
Cr5 0.56102 0.00000 0.27840
La1 -0.00754 0.00789 0.00708
La2 -0.00754 -0.00789 0.00708

strain yy +1%
stress 0.7130 2.4857 1.0470 0.0000 -0.2277 0.0000
ε∞ 3.610502 4.112920 3.582879 0.000000 0.074115 0.000000
O1 0.00455 -0.02005 -0.00570
O2 -0.00215 0.00897 0.00602
O3 -0.08258 -0.30780 -0.14113
O4 -0.02005 -0.01986 -0.05156
O5 -0.02005 0.01986 -0.05156
O6 -0.00215 -0.00897 0.00602
O7 0.02338 0.01067 0.05430
O8 0.04763 0.00000 0.02469
O9 -0.10268 0.21883 0.14372
O10 0.07970 0.17510 -0.13263
O11 -0.10268 -0.21883 0.14372
O12 0.07970 -0.17510 -0.13263
O13 -0.08258 0.30780 -0.14113
O14 -0.20923 0.00000 0.15369
O15 0.00455 0.02005 -0.00570
O16 0.02338 -0.01067 0.05430
O17 0.21366 0.00000 -0.13063
O18 -0.04952 0.00000 0.07066
Cr1 0.24692 -0.12164 -0.17081
Cr2 -0.24153 0.17507 0.13572
Cr3 0.24692 0.12164 -0.17081
Cr4 -0.24153 -0.17507 0.13572
Cr5 0.19192 0.00000 0.21914
La1 -0.00280 -0.01125 -0.00673
La2 -0.00280 0.01125 -0.00673

strain yy -1%
stress -0.7672 -2.6619 -1.1349 0.0000 0.2405 0.0000
ε∞ 3.632267 4.086448 3.612658 0.000000 0.080584 0.000000
O1 -0.00501 0.02177 0.00501
O2 0.00399 -0.01018 -0.00461
O3 0.09060 0.33146 0.15680
O4 0.02094 0.02427 0.05578
O5 0.02094 -0.02427 0.05578
O6 0.00399 0.01018 -0.00461
O7 -0.02635 -0.01302 -0.06068
O8 -0.05095 0.00000 -0.02615
O9 0.11146 -0.22963 -0.15413
O10 -0.08609 -0.18238 0.14051
O11 0.11146 0.22963 -0.15413
O12 -0.08609 0.18238 0.14051
O13 0.09060 -0.33146 0.15680
O14 0.23250 0.00000 -0.17119
O15 -0.00501 -0.02177 0.00501
O16 -0.02635 0.01302 -0.06068
O17 -0.23768 0.00000 0.14476
O18 0.05050 0.00000 -0.07178
Cr1 -0.26817 0.14478 0.18361
Cr2 0.26112 -0.20417 -0.14198
Cr3 -0.26817 -0.14478 0.18361
Cr4 0.26112 0.20417 -0.14198
Cr5 -0.20970 0.00000 -0.24133
La1 0.00516 0.01482 0.00254
La2 0.00516 -0.01482 0.00254

strain zz +1%
stress 0.7783 1.0532 2.6296 0.0000 0.0972 0.0000
ε∞ 3.605823 4.099624 3.609151 0.000000 0.075067 0.000000
O1 0.07537 -0.00063 0.00237
O2 -0.06967 -0.01555 -0.00239
O3 -0.06651 -0.15978 -0.08702
O4 -0.10037 0.05338 -0.57449
O5 -0.10037 -0.05338 -0.57449
O6 -0.06967 0.01555 -0.00239
O7 0.10762 -0.06421 0.54450
O8 0.07208 0.00000 0.05553
O9 -0.09298 0.14170 0.16101
O10 0.10756 0.14704 -0.18953
O11 -0.09298 -0.14170 0.16101
O12 0.10756 -0.14704 -0.18953
O13 -0.06651 0.15978 -0.08702
O14 -0.03891 0.00000 0.05344
O15 0.07537 0.00063 0.00237
O16 0.10762 0.06421 0.54450
O17 0.03910 0.00000 -0.02378
O18 -0.11438 0.00000 0.24969
Cr1 0.15614 0.24178 0.38783
Cr2 -0.17961 -0.28407 -0.35242
Cr3 0.15614 -0.24178 0.38783
Cr4 -0.17961 0.28407 -0.35242
Cr5 0.14231 0.00000 -0.02898
La1 0.01230 0.06423 -0.04280
La2 0.01230 -0.06423 -0.04280

strain zz -1%
stress -0.8311 -1.1286 -2.8201 0.0000 -0.1128 0.0000
ε∞ 3.637314 4.098841 3.586403 0.000000 0.079425 0.000000
O1 -0.07744 0.00208 -0.00159
O2 0.07294 0.01544 0.00224
O3 0.07044 0.16360 0.08694
O4 0.11187 -0.05998 0.62863
O5 0.11187 0.05998 0.62863
O6 0.07294 -0.01544 0.00224
O7 -0.12135 0.07331 -0.59649
O8 -0.07390 0.00000 -0.05626
O9 0.10004 -0.15009 -0.16779
O10 -0.11550 -0.15576 0.19721
O11 0.10004 0.15009 -0.16779
O12 -0.11550 0.15576 0.19721
O13 0.07044 -0.16360 0.08694
O14 0.04175 0.00000 -0.05530
O15 -0.07744 -0.00208 -0.00159
O16 -0.12135 -0.07331 -0.59649
O17 -0.04161 0.00000 0.02269
O18 0.13103 0.00000 -0.27122
Cr1 -0.17384 -0.25697 -0.43583
Cr2 0.19802 0.30250 0.39898
Cr3 -0.17384 0.25697 -0.43583
Cr4 0.19802 -0.30250 0.39898
Cr5 -0.15924 0.00000 0.04759
La1 -0.01421 -0.06903 0.04396
La2 -0.01421 0.06903 0.04396

strain yz +2%
stress -0.0306 -0.0536 -0.0544 1.8893 0.0045 -0.4268
ε∞ 3.622214 4.100155 3.599024 0.023702 0.077356 -0.005109
O1 -0.01176 0.00072 -0.00533
O2 -0.03647 -0.00742 -0.03048
O3 -0.05464 -0.34619 -0.24291
O4 0.05011 -0.07224 0.21989
O5 -0.05036 -0.07926 -0.20925
O6 0.03680 -0.00768 0.03058
O7 -0.06555 0.08837 -0.26758
O8 -0.00244 0.03393 -0.00128
O9 -0.17581 0.32811 0.29831
O10 -0.17933 -0.30752 0.32886
O11 0.19445 0.34939 -0.31829
O12 0.16068 -0.28854 -0.30897
O13 0.06611 -0.37202 0.25586
O14 0.00277 0.22615 -0.00416
O15 0.01208 -0.00125 0.00564
O16 0.06307 0.09397 0.25217
O17 -0.00114 -0.18262 0.00259
O18 0.00172 0.05826 -0.00120
Cr1 -0.12501 -0.38081 0.57605
Cr2 0.09011 0.30477 -0.65739
Cr3 0.10026 -0.36283 -0.56558
Cr4 -0.06576 0.28605 0.65427
Cr5 -0.00954 0.60864 -0.01299
La1 -0.07435 0.00869 0.05492
La2 0.07396 0.02136 -0.05374

strain yz -2%
stress -0.0306 -0.0536 -0.0544 -1.8893 0.0045 0.4268
ε∞ 3.622214 4.100155 3.599024 -0.023702 0.077356 0.005109
O1 0.01208 0.00125 0.00564
O2 0.03680 0.00768 0.03058
O3 0.06611 0.37202 0.25586
O4 -0.05036 0.07926 -0.20925
O5 0.05011 0.07224 0.21989
O6 -0.03647 0.00742 -0.03048
O7 0.06307 -0.09397 0.25217
O8 -0.00244 -0.03393 -0.00128
O9 0.19445 -0.34939 -0.31829
O10 0.16068 0.28854 -0.30897
O11 -0.17581 -0.32811 0.29831
O12 -0.17933 0.30752 0.32886
O13 -0.05464 0.34619 -0.24291
O14 0.00277 -0.22615 -0.00416
O15 -0.01176 -0.00072 -0.00533
O16 -0.06555 -0.08837 -0.26758
O17 -0.00114 0.18262 0.00259
O18 0.00172 -0.05826 -0.00120
Cr1 0.10026 0.36283 -0.56558
Cr2 -0.06576 -0.28605 0.65427
Cr3 -0.12501 0.38081 0.57605
Cr4 0.09011 -0.30477 -0.65739
Cr5 -0.00954 -0.60864 -0.01299
La1 0.07396 -0.02135 -0.05374
La2 -0.07435 -0.00868 0.05492

strain xz +2%
stress 0.6358 -0.4991 0.1735 0.0000 1.5920 0.0000
ε∞ 3.613123 4.097212 3.610191 0.000000 0.089980 0.000000
O1 0.17146 0.00069 0.09356
O2 -0.16834 -0.00774 -0.07350
O3 -0.03630 -0.04756 -0.10695
O4 -0.10222 0.01618 -0.18204
O5 -0.10222 -0.01618 -0.18204
O6 -0.16834 0.00774 -0.07350
O7 0.10616 -0.01927 0.20121
O8 0.37430 0.00000 0.17225
O9 0.16913 -0.23089 -0.22365
O10 -0.19037 -0.23495 0.25410
O11 0.16913 0.23089 -0.22365
O12 -0.19037 0.23495 0.25410
O13 -0.03630 0.04756 -0.10695
O14 0.07451 0.00000 -0.07997
O15 0.17146 -0.00069 0.09356
O16 0.10616 0.01927 0.20121
O17 -0.05455 0.00000 0.07753
O18 0.24915 0.00000 -0.31260
Cr1 -0.34820 -0.13071 0.36282
Cr2 0.36216 0.13260 -0.41483
Cr3 -0.34820 0.13071 0.36282
Cr4 0.36216 -0.13260 -0.41483
Cr5 -0.55024 0.00000 0.27080
La1 -0.01010 0.07037 0.02527
La2 -0.01010 -0.07037 0.02527

strain xz -2%
stress -0.7110 0.4371 -0.2454 0.0000 -1.5834 0.0000
ε∞ 3.632559 4.103157 3.587544 0.000000 0.065526 0.000000
O1 -0.17294 0.00407 -0.09147
O2 0.16983 0.00494 0.07187
O3 0.04008 0.05004 0.10817
O4 0.10517 -0.01509 0.19270
O5 0.10517 0.01509 0.19270
O6 0.16983 -0.00494 0.07187
O7 -0.11210 0.02056 -0.21615
O8 -0.39407 0.00000 -0.17265
O9 -0.16233 0.21782 0.21605
O10 0.18212 0.22150 -0.24457
O11 -0.16233 -0.21782 0.21605
O12 0.18212 -0.22150 -0.24457
O13 0.04008 -0.05004 0.10817
O14 -0.07240 0.00000 0.07762
O15 -0.17294 -0.00407 -0.09147
O16 -0.11210 -0.02056 -0.21615
O17 0.05324 0.00000 -0.07694
O18 -0.22378 0.00000 0.27931
Cr1 0.34416 0.11840 -0.36239
Cr2 -0.35577 -0.11782 0.41732
Cr3 0.34416 -0.11840 -0.36239
Cr4 -0.35577 0.11782 0.41732
Cr5 0.53826 0.00000 -0.23767
La1 0.01113 -0.06908 -0.02636
La2 0.01113 0.06908 -0.02636

strain xy +2%
stress -0.0215 -0.0362 -0.0334 -0.4270 0.0124 1.3818
ε∞ 3.622998 4.100434 3.598627 0.001037 0.077636 0.017463
O1 0.06570 0.06346 0.00412
O2 -0.14701 -0.05881 -0.01068
O3 -0.11290 -0.13322 -0.04534
O4 0.00194 -0.02346 0.02795
O5 -0.00015 -0.02584 -0.02328
O6 0.14979 -0.05734 0.01031
O7 -0.01328 0.02604 -0.02813
O8 -0.00017 0.10092 -0.00284
O9 0.19550 -0.29417 -0.22984
O10 0.17425 0.24500 -0.21984
O11 -0.18636 -0.27829 0.21412
O12 -0.18111 0.25653 0.23502
O13 0.11647 -0.13726 0.05057
O14 0.00701 -0.38356 -0.00432
O15 -0.06641 0.06214 -0.00224
O16 0.00931 0.02631 0.02145
O17 -0.00550 0.38598 0.00253
O18 0.00083 -0.05436 -0.00072
Cr1 0.25069 0.47447 -0.12317
Cr2 -0.35408 -0.45633 0.12220
Cr3 -0.27150 0.47989 0.13920
Cr4 0.37225 -0.45909 -0.13450
Cr5 -0.00427 0.29997 0.00098
La1 0.15597 -0.03305 0.00737
La2 -0.15702 -0.02596 -0.01091

strain xy -2%
stress -0.0215 -0.0362 -0.0334 0.4270 0.0124 -1.3818
ε∞ 3.622998 4.100434 3.598627 -0.001037 0.077636 -0.017463
O1 -0.06641 -0.06214 -0.00224
O2 0.14979 0.05734 0.01031
O3 0.11647 0.13726 0.05057
O4 -0.00015 0.02584 -0.02328
O5 0.00194 0.02346 0.02795
O6 -0.14701 0.05881 -0.01068
O7 0.00931 -0.02631 0.02146
O8 -0.00017 -0.10092 -0.00284
O9 -0.18636 0.27829 0.21412
O10 -0.18111 -0.25653 0.23502
O11 0.19550 0.29417 -0.22984
O12 0.17425 -0.24500 -0.21984
O13 -0.11290 0.13322 -0.04534
O14 0.00701 0.38356 -0.00432
O15 0.06570 -0.06346 0.00412
O16 -0.01329 -0.02605 -0.02814
O17 -0.00549 -0.38598 0.00253
O18 0.00083 0.05436 -0.00072
Cr1 -0.27150 -0.47989 0.13920
Cr2 0.37225 0.45909 -0.13450
Cr3 0.25069 -0.47447 -0.12317
Cr4 -0.35408 0.45633 0.12220
Cr5 -0.00427 -0.29997 0.00098
La1 -0.15702 0.02596 -0.01091
La2 0.15596 0.03306 0.00737
```

For the strain xx, ε∞ xx has the slope (3.627449 − 3.616008)/0.02 = 0.5721. The slope of the inverse is −ε∞⁻¹ (slope) ε∞⁻¹. Here and for the indices, ε∞ is the unstrained one of the permittivity's run, from a mesh of 4×2×2, whose xx, yy, zz, yz, xz and xy are 3.6338, 4.1107, 3.6049, 0.0000, 0.0740, 0.0000. With the light's pairs xx, yy, zz, yz, xz and xy as rows and the strains as columns, and averaged over the symmetry, p with the atoms held is:

```
-0.042   0.082   0.119   0.000   0.039   0.000
 0.054  -0.078  -0.002   0.000   0.009   0.000
 0.122   0.114  -0.088   0.000  -0.042   0.000
 0.000   0.000   0.000  -0.080   0.000  -0.002
-0.032   0.021   0.016   0.000  -0.047   0.000
 0.000   0.000   0.000   0.019   0.000  -0.058
```

The strain's forces shift the atoms by the inverse of the force constants times those forces, and the Raman tensors turn the shifts into a further change of ε∞, 4π/V times their product. That adds:

```
 0.349   0.085   0.129   0.000  -0.020   0.000
 0.108   0.218   0.178   0.000  -0.037   0.000
 0.044   0.030   0.256   0.000   0.032   0.000
 0.000   0.000   0.000   0.048   0.000  -0.027
 0.061  -0.017   0.024   0.000   0.097   0.000
 0.000   0.000   0.000  -0.032   0.000   0.049
```

So the whole tensor is:

```
 0.307   0.167   0.248   0.000   0.019   0.000
 0.162   0.139   0.175   0.000  -0.028   0.000
 0.166   0.144   0.168   0.000  -0.010   0.000
 0.000   0.000   0.000  -0.032   0.000  -0.030
 0.029   0.003   0.040   0.000   0.050   0.000
 0.000   0.000   0.000  -0.013   0.000  -0.010
```

The strain zz was repeated from a mesh of 6×3×3, which returned these values of ε∞ for its two senses:

```
3.618255 4.111563 3.616424 0.000000 0.071920 0.000000
3.649733 4.110630 3.593967 0.000000 0.076206 0.000000
```

Its largest entry is p₁₁ = 0.307. The entries with the atoms held miss the crystal's symmetry by up to 0.0000, the tests of the frequencies move the ions' part by up to 0.0012, and the Raman tensors' error by up to 0.0058. That repeat moves its column by up to 0.0011. In quadrature, and rounded up, that is ±0.007. The cutoff and the size of the strains weren't tested.

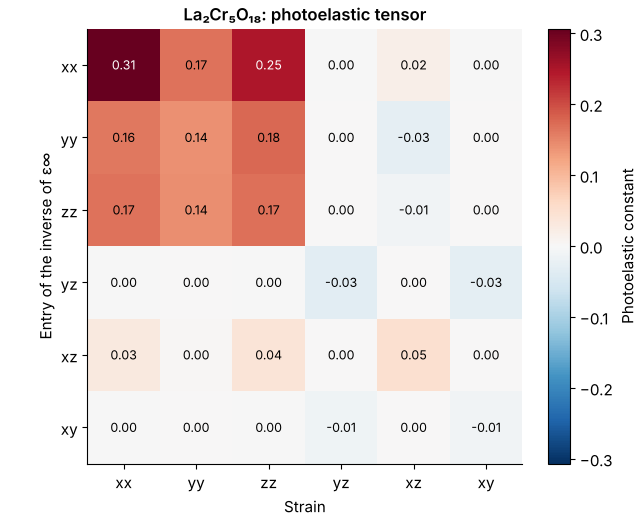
The photoelastic constants of polymorph S2 of La2Cr5O18, with the atoms free: the change of each entry of the inverse of ε∞ for each strain.

The same stresses and forces give the elastic constants in GPa, with the atoms free:

```
83.8  29.0  19.7   0.0  14.3   0.0
29.0  78.9  28.1   0.0   6.6   0.0
19.7  28.1  38.1   0.0   9.5   0.0
 0.0   0.0   0.0  21.2   0.0  -2.1
14.3   6.6   9.5   0.0  26.7   0.0
 0.0   0.0   0.0  -2.1   0.0  16.4
```

Their inverse gives the strains for a pressure of 1 GPa as -0.7749, -0.2505, -2.3659, 0.0000, 1.3197, 0.0000%. Through p, ε∞ then changes by 0.11143, 0.10351 and 0.07495 along x, y and z, and over 2n that is 0.02923, 0.02553 and 0.01974 in the index for each GPa.

Sound bends light in proportion to n⁶p²/ρv³. The density ρ is 3633 kg/m³, and the speed v of a compression along each axis, taken as √(C/ρ) with that axis's own constant, is 4803, 4659 and 3240 m/s. With the light's polarisation as rows and the sound's direction as columns, the figures in 10⁻¹⁵ s³/kg are:

```
11.22   3.63  23.87
 4.56   3.68  17.28
 3.20   2.63  10.68
```

That leaves out the coupling to shear waves along an axis of low symmetry.

The error bars are numerical, and rounded up. They leave out the functional's own error, which is usually the larger, and all effects of temperature.

These are this log's own runs. The modes and the unstrained crystal's tensors are from those of the earlier logs, whose wall times name their builds.

```
Our DFT code, r²SCAN+rVV10, the stress and forces of a strained cell: 25 atoms (Cm at rest), 6×3×3 k-points, 500 eV, 9 s (median of 12 runs) on one NVIDIA H100 GPU
Our DFT code, r²SCAN, ε∞ of a strained cell: 25 atoms (Cm at rest), 4×2×2 k-points, 500 eV, 29 s (median of 12 runs) on one NVIDIA H100 GPU; the unmoved cell's ε∞ took 4 s, but in a newer build
Our DFT code, r²SCAN, ε∞ of a strained cell, from a finer mesh: 25 atoms (Cm at rest), 6×3×3 k-points, 500 eV, 66 s (median of 2 runs) on one NVIDIA H100 GPU
```
